# Adsorption of small molecules: GdMnSbO5, polymorph S2

The nominal charges in GdMnSbO5 are Gd +3, Mn +2, Sb +5 and O -2.

## Set-up

The slabs are cut from polymorph S2, as DFT relaxed it. Its indices are those of the surface energies.

The adsorption energy is E = E_both − E_slab − E_molecule, which is negative where the molecule binds. It bears on how the crystal takes to air, and on its use as a sensor or a catalyst.

The face is (0 −1 −1), on its best cut. It is the upper side of the (011) slab, whose other side differs and isn't searched. It is in a slab of 64 atoms whose surface cell is 7.25 by 11.44 Å at 90.0°, with one molecule in it. The sites are searched in PET-MAD, an open machine-learned potential trained on r²SCAN, with the D3 dispersion correction added. D3 alone treats Mn as Cu. In each try the molecule is turned at random, lowered at a random place until it touches, and relaxed together with 6 of the slab's atoms. Those over 4 Å under the top are held. So are the magnetic atoms and their nearest neighbours, out to 1.15 times each one's shortest distance, where PET-OMat had relaxed them, since PET-MAD has no spin. Any binding to them is therefore unsure, in either direction. Water is also started split, as OH and H. A molecule counts as split if its own bonds have changed. After each try the molecule is taken away and the face relaxed again. If that lies over 0.05 eV under the clean face, the molecule has also set off a change of the face, and E_slab is the changed face's energy. A try doesn't count if it gains over 6 eV, if it only swaps an H with the slab, or if the molecule or a piece of it ends over 4.5 Å from the slab.

## The search

PET-MAD returned −506.9307 eV for the clean slab, and the following for the molecules alone.

| Molecule | Energy (eV) | Bonds (Å) |
| --- | --- | --- |
| H₂O | −15.3019 | O–H 0.96, O–H 0.96 |
| CO₂ | −24.7570 | C–O 1.16, C–O 1.16 |
| CO | −16.0395 | O–C 1.13 |
| NH₃ | −20.7768 | N–H 1.01, N–H 1.01, N–H 1.01 |

### H₂O

The contacts are the shortest distance from each of the molecule's elements to the slab, and name the molecule's atom first. The height is its mean above the face's outermost atom.

| Started | Ended | Energy (eV) | E_slab (eV) | Adsorption energy (eV) | Its bonds (Å) | Closest contacts (Å) | Height (Å) | Face's largest move (Å) | Counts |
| --- | --- | --- | --- | --- | --- | --- | --- | --- | --- |
| whole | split | −524.6761 | −506.9307 | −2.443 | O–H 0.96 | H–O 0.98, O–Mn 1.85 | 0.68 | 0.04 | yes |
| split | split | −524.4811 | −506.9307 | −2.248 | O–H 0.98 | H–O 0.97, O–Mn 1.82 | 0.55 | 0.03 | yes |
| whole | split | −524.3776 | −506.9307 | −2.145 | O–H 0.97 | H–O 1.00, O–Mn 1.89 | 0.52 | 0.05 | yes |
| whole | split | −524.3775 | −506.9307 | −2.145 | O–H 0.97 | H–O 1.00, O–Mn 1.89 | 0.51 | 0.05 | yes |
| whole | whole | −524.2521 | −506.9307 | −2.019 | O–H 0.96, O–H 1.07 | H–O 1.46, O–Mn 2.04 | 0.78 | 0.02 | yes |
| whole | whole | −524.2517 | −506.9307 | −2.019 | O–H 0.96, O–H 1.08 | H–O 1.45, O–Mn 2.04 | 0.78 | 0.02 | yes |
| whole | whole | −524.2353 | −506.9307 | −2.003 | O–H 0.96, O–H 1.06 | H–O 1.51, O–Mn 2.04 | 0.84 | 0.01 | yes |
| whole | whole | −524.2349 | −506.9307 | −2.002 | O–H 0.96, O–H 1.06 | H–O 1.52, O–Mn 2.04 | 0.85 | 0.01 | yes |
| whole | whole | −524.2086 | −506.9307 | −1.976 | O–H 0.98, O–H 1.04 | H–O 1.51, O–Mn 2.01 | 0.54 | 0.03 | yes |
| whole | whole | −524.2084 | −506.9307 | −1.976 | O–H 0.98, O–H 1.04 | H–O 1.52, O–Mn 2.01 | 0.54 | 0.02 | yes |
| whole | whole | −524.2038 | −506.9307 | −1.971 | O–H 0.98, O–H 1.04 | H–O 1.51, O–Mn 2.01 | 0.55 | 0.02 | yes |
| whole | whole | −524.2038 | −506.9307 | −1.971 | O–H 0.98, O–H 1.04 | H–O 1.51, O–Mn 2.01 | 0.55 | 0.02 | yes |
| whole | whole | −524.2037 | −506.9307 | −1.971 | O–H 0.98, O–H 1.05 | H–O 1.50, O–Mn 2.01 | 0.55 | 0.02 | yes |
| split | split | −524.1489 | −506.9307 | −1.916 | O–H 0.98 | H–O 0.97, O–Mn 1.77 | 0.69 | 0.06 | yes |
| split | split | −524.1443 | −506.9307 | −1.912 | O–H 0.99 | H–O 0.97, O–Mn 1.77 | 0.69 | 0.06 | yes |
| split | split | −523.9648 | −506.9307 | −1.732 | O–H 0.98 | H–Mn 1.52, O–Mn 1.77 | 0.58 | 0.01 | yes |
| split | split | −523.9245 | −506.9307 | −1.692 | O–H 0.98 | H–Mn 1.53, O–Mn 1.77 | 0.54 | 0.02 | yes |
| whole | whole | −523.8244 | −506.9307 | −1.592 | O–H 0.96, O–H 1.04 | H–O 1.48, O–Mn 2.04 | 1.20 | 0.12 | yes |
| split | split | −523.6820 | −506.9307 | −1.449 | O–H 0.97 | H–Mn 1.52, O–Mn 1.78 | 0.71 | 0.01 | yes |
| split | split | −523.6048 | −506.9307 | −1.372 | O–H 0.96 | H–Mn 1.51, O–Mn 1.77 | 0.54 | 0.01 | yes |
| whole | whole | −523.5728 | −506.9307 | −1.340 | O–H 0.96, O–H 1.00 | H–O 1.64, O–Mn 1.99 | 1.29 | 0.11 | yes |
| split | split | −523.5401 | −506.9307 | −1.307 | O–H 0.96 | H–Mn 1.52, O–Mn 1.78 | 0.44 | 0.02 | yes |
| split | split | −523.5115 | −506.9307 | −1.279 | O–H 0.97 | H–Mn 1.52, O–Mn 1.79 | 0.45 | 0.02 | yes |
| split | split | −523.5115 | −506.9307 | −1.279 | O–H 0.97 | H–Mn 1.52, O–Mn 1.79 | 0.45 | 0.02 | yes |
| split | split | −522.9309 | −506.9307 | −0.698 | O–H 0.97 | H–Mn 1.53, O–Mn 1.75 | 0.78 | 0.18 | yes |
| split | split | −521.8495 | −506.9307 | 0.383 | O–H 1.05 | H–O 0.96, O–O 2.23 | 0.52 | 0.06 | yes, though still falling |
| split | split | −521.4648 | −506.9307 | 0.768 | O–H 1.00 | H–Mn 1.65, O–Gd 2.39 | 0.64 | 0.09 | yes, though still falling |
| split | split | −519.4410 | −506.9307 | 2.792 | O–H 1.09 | H–O 1.99, O–O 2.37 | 0.56 | 0.04 | yes, though still falling |

### CO₂

| Started | Ended | Energy (eV) | E_slab (eV) | Adsorption energy (eV) | Its bonds (Å) | Closest contacts (Å) | Height (Å) | Face's largest move (Å) | Counts |
| --- | --- | --- | --- | --- | --- | --- | --- | --- | --- |
| whole | whole | −533.8111 | −506.9307 | −2.123 | C–O 1.25, C–O 1.26 | C–O 1.39, O–Mn 1.96 | 0.61 | 0.14 | yes |
| whole | whole | −533.8020 | −506.9307 | −2.114 | C–O 1.25, C–O 1.26 | C–O 1.39, O–Mn 1.96 | 0.61 | 0.13 | yes |
| whole | whole | −533.4534 | −506.9307 | −1.766 | C–O 1.22, C–O 1.27 | C–O 1.38, O–Mn 1.95 | 0.87 | 0.15 | yes |
| whole | whole | −533.4147 | −506.9307 | −1.727 | C–O 1.22, C–O 1.28 | C–O 1.36, O–Mn 1.97 | 0.82 | 0.15 | yes, though still falling |
| whole | whole | −533.0938 | −506.9307 | −1.406 | C–O 1.19, C–O 1.29 | C–O 1.47, O–Mn 2.19 | 0.95 | 0.03 | yes |
| whole | whole | −533.0894 | −506.9307 | −1.402 | C–O 1.19, C–O 1.29 | C–O 1.48, O–Mn 2.20 | 0.96 | 0.04 | yes |
| whole | whole | −532.6600 | −506.9307 | −0.972 | C–O 1.15, C–O 1.18 | O–Mn 2.06, C–O 2.71 | 2.03 | 0.02 | yes |
| whole | whole | −532.6600 | −506.9307 | −0.972 | C–O 1.15, C–O 1.18 | O–Mn 2.06, C–O 2.71 | 2.03 | 0.02 | yes |
| whole | whole | −532.6584 | −506.9307 | −0.971 | C–O 1.15, C–O 1.17 | O–Mn 2.06, C–Mn 2.84 | 2.06 | 0.02 | yes |
| whole | whole | −532.6416 | −506.9307 | −0.954 | C–O 1.15, C–O 1.18 | O–Mn 2.07, C–O 2.70 | 2.03 | 0.01 | yes |
| whole | whole | −532.4186 | −506.9307 | −0.731 | C–O 1.15, C–O 1.17 | O–Mn 2.09, C–Mn 3.00 | 2.07 | 0.02 | yes |
| whole | whole | −532.3645 | −506.9307 | −0.677 | C–O 1.15, C–O 1.17 | O–Mn 2.21, C–O 2.54 | 1.96 | 0.08 | yes |
| whole | whole | −532.2380 | −506.9307 | −0.550 | C–O 1.14, C–O 1.17 | O–Mn 2.14, C–O 2.67 | 2.05 | 0.05 | yes |
| whole | whole | −532.0479 | −506.9307 | −0.360 | C–O 1.17, C–O 1.17 | C–O 2.21, O–O 2.63 | 1.70 | 0.06 | yes, though still falling |

### CO

| Started | Ended | Energy (eV) | E_slab (eV) | Adsorption energy (eV) | Its bonds (Å) | Closest contacts (Å) | Height (Å) | Face's largest move (Å) | Counts |
| --- | --- | --- | --- | --- | --- | --- | --- | --- | --- |
| whole | whole | −525.2679 | −506.9307 | −2.298 | O–C 1.19 | C–Mn 1.74, O–Mn 2.07 | 0.86 | 0.12 | yes |
| whole | whole | −525.1814 | −506.9307 | −2.211 | O–C 1.15 | C–Mn 1.80, O–Mn 2.94 | 1.10 | 0.03 | yes |
| whole | whole | −525.1813 | −506.9307 | −2.211 | O–C 1.15 | C–Mn 1.80, O–Mn 2.94 | 1.10 | 0.03 | yes |
| whole | whole | −524.9971 | −506.9307 | −2.027 | O–C 1.16 | C–Mn 1.77, O–O 2.77 | 1.18 | 0.04 | yes |
| whole | whole | −524.9462 | −506.9307 | −1.976 | O–C 1.15 | C–Mn 1.74, O–Mn 2.89 | 1.67 | 0.16 | yes |
| whole | whole | −523.7536 | −506.9307 | −0.783 | O–C 1.15 | O–Mn 1.95, C–O 2.81 | 1.28 | 0.01 | yes |
| whole | whole | −523.5603 | −506.9307 | −0.590 | O–C 1.15 | O–Mn 1.99, C–O 2.70 | 1.23 | 0.01 | yes |
| whole | whole | −523.2895 | −506.9307 | −0.319 | O–C 1.14 | C–O 2.46, O–O 2.93 | 1.44 | 0.05 | yes, though still falling |
| whole | whole | −523.2249 | −506.9307 | −0.255 | O–C 1.14 | C–O 2.65, O–O 2.96 | 2.09 | 0.06 | yes, though still falling |
| whole | whole | −523.1745 | −506.9307 | −0.204 | O–C 1.13 | C–O 3.09, O–O 3.31 | 3.05 | 0.01 | yes |
| whole | whole | −523.1536 | −506.9307 | −0.183 | O–C 1.13 | C–O 3.27, O–O 3.44 | 3.03 | 0.01 | yes |
| whole | whole | −523.1386 | −506.9307 | −0.168 | O–C 1.13 | C–O 2.71, O–O 2.92 | 2.26 | 0.01 | yes, though still falling |
| whole | whole | −523.1302 | −506.9307 | −0.160 | O–C 1.12 | C–Mn 3.26, O–O 3.69 | 3.02 | 0.06 | yes, though still falling |
| whole | whole | −522.9670 | −506.9307 | 0.003 | O–C 1.13 | C–O 2.46, O–O 2.78 | 2.07 | 0.01 | yes |

### NH₃

| Started | Ended | Energy (eV) | E_slab (eV) | Adsorption energy (eV) | Its bonds (Å) | Closest contacts (Å) | Height (Å) | Face's largest move (Å) | Counts |
| --- | --- | --- | --- | --- | --- | --- | --- | --- | --- |
| whole | whole | −530.1066 | −506.9307 | −2.399 | N–H 1.01, N–H 1.01, N–H 1.04 | H–O 1.84, N–Mn 2.04 | 1.13 | 0.01 | yes |
| whole | whole | −530.1065 | −506.9307 | −2.399 | N–H 1.01, N–H 1.02, N–H 1.04 | H–O 1.84, N–Mn 2.04 | 1.13 | 0.01 | yes |
| whole | whole | −530.1005 | −506.9307 | −2.393 | N–H 1.01, N–H 1.01, N–H 1.04 | H–O 1.85, N–Mn 2.04 | 1.13 | 0.01 | yes |
| whole | whole | −530.1005 | −506.9307 | −2.393 | N–H 1.01, N–H 1.02, N–H 1.04 | H–O 1.84, N–Mn 2.04 | 1.13 | 0.01 | yes |
| whole | whole | −529.9606 | −506.9307 | −2.253 | N–H 1.01, N–H 1.02, N–H 1.04 | H–O 1.81, N–Mn 2.05 | 1.01 | 0.03 | yes |
| whole | whole | −529.9606 | −506.9307 | −2.253 | N–H 1.02, N–H 1.03, N–H 1.04 | H–O 1.80, N–Mn 2.05 | 1.00 | 0.03 | yes |
| whole | whole | −529.9605 | −506.9307 | −2.253 | N–H 1.02, N–H 1.02, N–H 1.04 | H–O 1.81, N–Mn 2.05 | 1.00 | 0.03 | yes |
| whole | whole | −529.9605 | −506.9307 | −2.253 | N–H 1.01, N–H 1.03, N–H 1.04 | H–O 1.79, N–Mn 2.05 | 1.00 | 0.03 | yes |
| whole | whole | −529.9548 | −506.9307 | −2.247 | N–H 1.02, N–H 1.02, N–H 1.04 | H–O 1.81, N–Mn 2.05 | 1.01 | 0.02 | yes |
| whole | whole | −529.9542 | −506.9307 | −2.247 | N–H 1.01, N–H 1.03, N–H 1.03 | H–O 1.82, N–Mn 2.05 | 1.00 | 0.02 | yes |
| whole | whole | −529.5605 | −506.9307 | −1.853 | N–H 1.01, N–H 1.01, N–H 1.02 | N–Mn 1.97, H–O 2.13 | 1.54 | 0.14 | yes |
| whole | whole | −528.5533 | −506.9307 | −0.846 | N–H 1.02, N–H 1.06, N–H 1.08 | H–O 1.85, N–O 2.63 | 1.20 | 0.08 | yes, though still falling |
| whole | whole | −528.4699 | −506.9307 | −0.762 | N–H 1.01, N–H 1.01, N–H 1.01 | H–O 1.94, N–O 2.51 | 1.25 | 0.01 | yes |
| whole | whole | −527.9098 | −506.9307 | −0.202 | N–H 1.01, N–H 1.01, N–H 1.01 | H–O 2.94, N–O 3.49 | 3.30 | 0.01 | yes |

For the most strongly bound try, H₂O, split, E = −524.6761 − (−506.9307) − (−15.3019) = −2.443 eV. The whole search took 8 minutes on a machine with 60 CPU cores.

## The check in DFT

These lowest tries are run as they are in r²SCAN+rVV10+U, with a dipole correction, a 600 eV cutoff and a 2×2×1 mesh. Forces remain, since DFT relaxes nothing here and the held atoms never moved. Some spins start up and the others down, as in the crystal's lowest order. No other order or filling of the orbitals was tried in the slabs. U is 1.8 eV on Mn and 4.7 eV on Gd, as calculated for this crystal. The crystal's cell and atoms were relaxed without U, and are kept. For the clean slab VASP printed:

```
       N       E                     dE             d eps       ncg     rms          rms(c)
DAV:   1    -0.102351421527E+04   -0.10235E+04   -0.53562E+01 12016   0.710E+01    0.917E+01
DAV:   2    -0.101768189326E+04    0.58323E+01   -0.32264E+01 11256   0.681E+01    0.627E+01
DAV:   3    -0.101797767763E+04   -0.29578E+00   -0.68079E+00 10472   0.374E+01    0.429E+01
DAV:   4    -0.101782923848E+04    0.14844E+00   -0.33400E+00 11000   0.261E+01    0.283E+01
DAV:   5    -0.101802929194E+04   -0.20005E+00   -0.25319E+00 11984   0.192E+01    0.128E+01
DAV:   6    -0.101787988564E+04    0.14941E+00   -0.46556E+00 10360   0.273E+01    0.838E+00
DAV:   7    -0.101804828389E+04   -0.16840E+00   -0.12306E+00 12672   0.705E+00    0.629E+00
DAV:   8    -0.101798782837E+04    0.60456E-01   -0.21588E-01 10728   0.745E+00    0.366E+00
DAV:   9    -0.101794199654E+04    0.45832E-01   -0.25966E-01 12352   0.592E+00    0.250E+00
DAV:  10    -0.101793916850E+04    0.28280E-02   -0.17339E-01 12192   0.325E+00    0.165E+00
DAV:  11    -0.101794266314E+04   -0.34946E-02   -0.87636E-02 12472   0.202E+00    0.117E+00
DAV:  12    -0.101794302310E+04   -0.35996E-03   -0.51831E-02 12304   0.195E+00    0.663E-01
DAV:  13    -0.101794712104E+04   -0.40979E-02   -0.36105E-02 11600   0.138E+00    0.834E-01
DAV:  14    -0.101794829413E+04   -0.11731E-02   -0.25773E-02 11688   0.158E+00    0.505E-01
DAV:  15    -0.101795075264E+04   -0.24585E-02   -0.20452E-02 11352   0.124E+00    0.476E-01
DAV:  16    -0.101795212403E+04   -0.13714E-02   -0.14117E-02 11808   0.646E-01    0.419E-01
DAV:  17    -0.101795317361E+04   -0.10496E-02   -0.10134E-02 11176   0.474E-01    0.486E-01
DAV:  18    -0.101795413472E+04   -0.96111E-03   -0.77531E-03 10784   0.474E-01    0.602E-01
DAV:  19    -0.101795482938E+04   -0.69466E-03   -0.61984E-03  9624   0.331E-01    0.638E-01
DAV:  20    -0.101795537103E+04   -0.54165E-03   -0.49579E-03  9168   0.312E-01    0.627E-01
DAV:  21    -0.101795574998E+04   -0.37894E-03   -0.40236E-03  8232   0.247E-01    0.690E-01
DAV:  22    -0.101795651389E+04   -0.76391E-03   -0.34868E-03  8304   0.289E-01    0.292E-01
DAV:  23    -0.101795778282E+04   -0.12689E-02   -0.39899E-03  9056   0.404E-01    0.298E-01
DAV:  24    -0.101795828406E+04   -0.50124E-03   -0.29235E-03  9328   0.317E-01    0.273E-01
DAV:  25    -0.101795845508E+04   -0.17102E-03   -0.19143E-03  6664   0.213E-01    0.174E-01
DAV:  26    -0.101795868412E+04   -0.22904E-03   -0.15883E-03  6384   0.181E-01    0.106E-01
DAV:  27    -0.101795912439E+04   -0.44026E-03   -0.12504E-03  5752   0.175E-01    0.956E-02
DAV:  28    -0.101795955898E+04   -0.43460E-03   -0.10882E-03  5856   0.152E-01    0.379E-02
DAV:  29    -0.101795984352E+04   -0.28454E-03   -0.86871E-04  5408   0.135E-01    0.293E-02
DAV:  30    -0.101796019643E+04   -0.35291E-03   -0.74589E-04  5472   0.122E-01    0.311E-02
DAV:  31    -0.101796049164E+04   -0.29521E-03   -0.62742E-04  5472   0.126E-01    0.419E-02
DAV:  32    -0.101796066280E+04   -0.17116E-03   -0.52036E-04  5376   0.100E-01    0.300E-02
DAV:  33    -0.101796081620E+04   -0.15340E-03   -0.44814E-04  5400   0.110E-01    0.148E-02
DAV:  34    -0.101796104162E+04   -0.22542E-03   -0.41649E-04  5520   0.947E-02    0.199E-02
DAV:  35    -0.101796117225E+04   -0.13063E-03   -0.33059E-04  5400   0.988E-02    0.173E-02
DAV:  36    -0.101796132433E+04   -0.15208E-03   -0.32687E-04  5592   0.901E-02    0.960E-03
DAV:  37    -0.101796138046E+04   -0.56132E-04   -0.24140E-04  5400   0.918E-02
   1 F= -.10179614E+04 E0= -.10179585E+04  d E =-.567007E-02  mag=     3.8398

  FREE ENERGIE OF THE ION-ELECTRON SYSTEM (eV)
  ---------------------------------------------------
  free  energy   TOTEN  =     -1017.96138046 eV

  energy  without entropy=    -1017.95571039  energy(sigma->0) =    -1017.95854543

 dipolmoment           0.000000      0.000000      0.424608 electrons x Angstroem
```

With CO₂:

```
       N       E                     dE             d eps       ncg     rms          rms(c)
DAV:   1    -0.104755762362E+04   -0.10476E+04   -0.44605E+01 12016   0.591E+01    0.894E+01
DAV:   2    -0.104344871580E+04    0.41089E+01   -0.31135E+01 10584   0.667E+01    0.622E+01
DAV:   3    -0.104366405696E+04   -0.21534E+00   -0.58605E+00 10128   0.379E+01    0.381E+01
DAV:   4    -0.104359481589E+04    0.69241E-01   -0.10839E+01 10336   0.319E+01    0.280E+01
DAV:   5    -0.104367645878E+04   -0.81643E-01   -0.20141E+00 11680   0.162E+01    0.148E+01
DAV:   6    -0.104372009481E+04   -0.43636E-01   -0.12514E+00 12080   0.126E+01    0.901E+00
DAV:   7    -0.104369127821E+04    0.28817E-01   -0.54483E-01 12624   0.735E+00    0.449E+00
DAV:   8    -0.104371375298E+04   -0.22475E-01   -0.24430E-01 12392   0.439E+00    0.317E+00
DAV:   9    -0.104371063633E+04    0.31166E-02   -0.14212E-01 12832   0.302E+00    0.285E+00
DAV:  10    -0.104372695717E+04   -0.16321E-01   -0.12591E-01 13040   0.235E+00    0.274E+00
DAV:  11    -0.104372107132E+04    0.58858E-02   -0.70502E-02 12704   0.233E+00    0.100E+00
DAV:  12    -0.104372663078E+04   -0.55595E-02   -0.41986E-02 12304   0.147E+00    0.129E+00
DAV:  13    -0.104372899985E+04   -0.23691E-02   -0.27491E-02 12696   0.101E+00    0.561E-01
DAV:  14    -0.104373126742E+04   -0.22676E-02   -0.20086E-02 12496   0.689E-01    0.579E-01
DAV:  15    -0.104373265244E+04   -0.13850E-02   -0.15069E-02 12480   0.629E-01    0.328E-01
DAV:  16    -0.104373412241E+04   -0.14700E-02   -0.12408E-02 12376   0.476E-01    0.177E-01
DAV:  17    -0.104373548315E+04   -0.13607E-02   -0.10101E-02 12408   0.506E-01    0.232E-01
DAV:  18    -0.104373637754E+04   -0.89439E-03   -0.80490E-03 11072   0.412E-01    0.154E-01
DAV:  19    -0.104373710476E+04   -0.72722E-03   -0.64780E-03 10240   0.355E-01    0.629E-02
DAV:  20    -0.104373770861E+04   -0.60384E-03   -0.51661E-03  8992   0.248E-01    0.824E-02
DAV:  21    -0.104373819186E+04   -0.48325E-03   -0.42148E-03  8192   0.258E-01    0.483E-02
DAV:  22    -0.104373864415E+04   -0.45229E-03   -0.34651E-03  7088   0.188E-01    0.485E-02
DAV:  23    -0.104373908133E+04   -0.43718E-03   -0.28332E-03  6528   0.200E-01    0.349E-02
DAV:  24    -0.104373938374E+04   -0.30241E-03   -0.23463E-03  6032   0.160E-01    0.200E-02
DAV:  25    -0.104373965384E+04   -0.27010E-03   -0.19593E-03  5904   0.157E-01    0.142E-02
DAV:  26    -0.104373986499E+04   -0.21115E-03   -0.16476E-03  5832   0.136E-01    0.143E-02
DAV:  27    -0.104374005486E+04   -0.18988E-03   -0.13680E-03  5744   0.137E-01    0.165E-02
DAV:  28    -0.104374024823E+04   -0.19337E-03   -0.11866E-03  5752   0.125E-01    0.127E-02
DAV:  29    -0.104374037554E+04   -0.12731E-03   -0.99147E-04  5712   0.132E-01    0.102E-02
DAV:  30    -0.104374048675E+04   -0.11121E-03   -0.82044E-04  5600   0.114E-01    0.760E-03
DAV:  31    -0.104374058533E+04   -0.98587E-04   -0.73208E-04  5688   0.120E-01    0.810E-03
DAV:  32    -0.104374065349E+04   -0.68155E-04   -0.58327E-04  5576   0.109E-01    0.786E-03
DAV:  33    -0.104374070202E+04   -0.48531E-04   -0.49482E-04  5520   0.109E-01
   1 F= -.10437407E+04 E0= -.10437351E+04  d E =-.111312E-01  mag=     3.3420

  FREE ENERGIE OF THE ION-ELECTRON SYSTEM (eV)
  ---------------------------------------------------
  free  energy   TOTEN  =     -1043.74070202 eV

  energy  without entropy=    -1043.72957084  energy(sigma->0) =    -1043.73513643

 dipolmoment           0.000000      0.000000      0.445360 electrons x Angstroem

 POSITION                                       TOTAL-FORCE (eV/Angst)
 -----------------------------------------------------------------------------------
      6.12524     10.33014     17.54670        -0.366844     -0.432998      1.825522
      5.61960      8.80437      8.10896        -0.186454     -0.074673      0.257444
      5.25920      3.08308      8.10896         0.192628     -0.073558      0.262569
      4.01044      6.54242      8.97375         0.009803      0.320506      0.163010
      6.86836      0.82113      8.97375        -0.008862      0.318686      0.168046
      3.39652     10.30042      8.95308         0.156661     -0.246386      0.264286
      0.22976      4.57913      8.95308        -0.155153     -0.244537      0.272236
      2.26800      8.13248     10.15622         0.302778     -0.046942      0.194259
      1.35827      2.41119     10.15622        -0.317689     -0.041993      0.215997
      3.85022      1.33726     10.06994        -0.018497     -0.024110     -0.002213
      7.02858      7.05855     10.06994         0.019447     -0.018909      0.012749
      3.57122      4.06850     10.16772        -0.062140     -0.003889     -0.169746
      0.05505      9.78979     10.16772         0.055978     -0.004575     -0.144251
      4.77577      8.81940     10.95043        -0.053477      0.016775     -0.182341
      6.10303      3.09811     10.95043         0.114102      0.004910     -0.179501
      3.54932      6.18072     11.80588         0.295886      0.002047      0.199102
      0.07695      0.45942     11.80588        -0.287395     -0.019065      0.017545
      2.82532     10.53597     12.08751        -0.193660      0.235749      0.209482
      0.80095      4.81468     12.08751         0.214303      0.265302      0.379686
      1.19042      7.66573     12.79586         0.341090     -0.100108     -1.018308
      2.43585      1.94444     12.79586        -0.403883     -0.051739     -1.092988
      5.94690      6.39785     12.82029         0.524720      0.114441     -0.083416
      4.93190      0.67656     12.82029        -0.464984      0.060865     -0.104595
      4.42722      4.03366     13.59331         0.338423      0.206193     -0.464274
      6.45159      9.75495     13.59331        -0.289679      0.212151     -0.101430
      7.16017      2.19141     13.84966        -0.192175      0.352780     -1.381577
      3.71863      7.91270     13.84966         0.287843      0.543948     -1.249729
      2.43583      5.63340     14.72723        -0.981181     -0.057050     -2.317080
      1.24262     11.31073     14.59797         0.337379     -0.185028     -1.114793
      3.71848     10.30732     14.90194        -0.607387      0.304664     -0.455960
      7.16033      4.58603     14.90194         0.327672      0.368565     -0.168564
      3.48638      1.60490     15.16402        -0.060884     -0.259521      0.401665
      0.13988      7.32619     15.16402         0.006292      0.625262      0.410708
      4.95041      6.21363     15.54881         0.421147      0.264416      0.327247
      5.92840      0.49234     15.54881         0.172329     -0.154072     -0.163165
      3.88244      4.01200     16.64699         0.049329      0.140999     -0.415690
      6.99636      9.73329     16.64699        -0.413521     -0.521499      1.077377
      3.27149      7.82885     16.76589        -0.636281     -0.224936     -0.632996
      0.35478      2.10756     16.76589         0.168516     -0.643764     -0.481650
      1.55092      5.24777     17.14025        -0.146846      0.301200      0.064507
      2.07534     10.96906     17.14025        -0.130604      0.172229     -0.505050
      6.60978     11.17399     18.33281        -1.263255     -1.080697      0.547409
      4.91108     10.03262     17.38360         0.087738     -0.466800      0.203652
      6.65848      8.41497     11.92749         0.369721      0.284519      0.068429
      4.22032      2.69368     11.92749        -0.376661      0.332479      0.159132
      0.59406      2.68112     11.95169         0.653526     -0.853505      2.016944
      3.03221      8.40241     11.95169        -0.590410     -0.833568      2.008710
      7.03344      5.88057     16.55359         0.310077     -0.455907      0.129501
      3.84536      0.15928     16.55359        -0.651651     -0.192575      0.041773
      0.31296      0.17176     16.67948         3.284664      4.979670     -1.534311
      3.31331      5.89305     16.67948        -0.223054     -0.111918      0.045310
      0.23203      8.45003      8.73521        -0.260221      0.021721      0.262757
      3.39423      2.72874      8.73521         0.264199      0.023866      0.273563
      6.88088      2.75329      9.14201        -0.179717     -0.030600      0.177841
      3.99792      8.47458      9.14201         0.170959     -0.029703      0.186948
      0.53366      6.02294     13.66279         0.776091     -0.277380      0.579596
      3.08091      0.29801     13.66044        -0.319178     -0.270495      0.440699
      6.74235      0.26312     13.68496         0.006682     -0.369809      0.234540
      4.14342      5.98421     13.70114        -0.342266     -0.778872      0.404058
      1.73483      0.00170     10.30023        -0.032254      0.049298     -0.056739
      1.89144      5.72299     10.30023         0.106195      0.077241     -0.055981
      5.41538     11.19359     10.47287        -0.038631      0.035821      0.103872
      5.46343      5.47230     10.47287        -0.033873      0.025390      0.135467
      1.76209      9.05121     15.73071         2.180411     -0.617227     -0.241961
      1.86418      3.32992     15.73071         0.107728      0.249354      0.319281
      5.37520      8.69235     15.39399        -2.309980     -1.139568     -1.043166
      5.50360      2.97106     15.39399        -0.055570      0.026929      0.298555
 -----------------------------------------------------------------------------------
    total drift:                               -0.002887     -0.003700     -0.107298
```

For CO₂ alone:

```
  FREE ENERGIE OF THE ION-ELECTRON SYSTEM (eV)
  ---------------------------------------------------
  free  energy   TOTEN  =       -25.19075556 eV

  energy  without entropy=      -25.19075556  energy(sigma->0) =      -25.19075556
```

So E = −1043.7351 − (−1017.9585) − (−25.1908) = −0.586 eV, against PET-MAD's −2.123. The largest force on the molecule's atoms is 1.91 eV/Å.

With H₂O:

```
       N       E                     dE             d eps       ncg     rms          rms(c)
DAV:   1    -0.103562854116E+04   -0.10356E+04   -0.23961E+01 12120   0.437E+01    0.902E+01
DAV:   2    -0.103433771145E+04    0.12908E+01   -0.10165E+01 11696   0.350E+01    0.659E+01
DAV:   3    -0.103500876977E+04   -0.67106E+00   -0.13175E+01 10432   0.447E+01    0.381E+01
DAV:   4    -0.103412850770E+04    0.88026E+00   -0.14778E+01 10216   0.359E+01    0.297E+01
DAV:   5    -0.103447733129E+04   -0.34882E+00   -0.16802E+00 11808   0.197E+01    0.182E+01
DAV:   6    -0.103424566431E+04    0.23167E+00   -0.73144E-01 11200   0.169E+01    0.966E+00
DAV:   7    -0.103435890567E+04   -0.11324E+00   -0.68395E-01 12552   0.789E+00    0.640E+00
DAV:   8    -0.103435089700E+04    0.80087E-02   -0.26105E-01 12880   0.412E+00    0.520E+00
DAV:   9    -0.103435487313E+04   -0.39761E-02   -0.89002E-02 12672   0.229E+00    0.383E+00
DAV:  10    -0.103436448809E+04   -0.96150E-02   -0.45951E-01 12784   0.380E+00    0.633E+00
DAV:  11    -0.103436766129E+04   -0.31732E-02   -0.27796E-01 11112   0.667E+00    0.419E+00
DAV:  12    -0.103436501313E+04    0.26482E-02   -0.70921E-02 12624   0.268E+00    0.324E+00
DAV:  13    -0.103436340371E+04    0.16094E-02   -0.35585E-02 12288   0.178E+00    0.289E+00
DAV:  14    -0.103435498496E+04    0.84188E-02   -0.41921E-02 12096   0.168E+00    0.136E+00
DAV:  15    -0.103435954853E+04   -0.45636E-02   -0.46702E-02 12552   0.127E+00    0.146E+00
DAV:  16    -0.103436117379E+04   -0.16253E-02   -0.32840E-02 11592   0.135E+00    0.118E+00
DAV:  17    -0.103436189391E+04   -0.72012E-03   -0.11034E-02 12104   0.717E-01    0.783E-01
DAV:  18    -0.103436249410E+04   -0.60019E-03   -0.92246E-03 11776   0.560E-01    0.279E-01
DAV:  19    -0.103436363559E+04   -0.11415E-02   -0.64651E-03 11776   0.382E-01    0.253E-01
DAV:  20    -0.103436431112E+04   -0.67553E-03   -0.47689E-03 10800   0.336E-01    0.254E-01
DAV:  21    -0.103436483710E+04   -0.52598E-03   -0.41159E-03  9360   0.325E-01    0.148E-01
DAV:  22    -0.103436537098E+04   -0.53388E-03   -0.31366E-03  8408   0.268E-01    0.102E-01
DAV:  23    -0.103436585001E+04   -0.47903E-03   -0.25452E-03  7576   0.215E-01    0.223E-01
DAV:  24    -0.103436613540E+04   -0.28539E-03   -0.22404E-03  6952   0.224E-01    0.323E-02
DAV:  25    -0.103436638990E+04   -0.25450E-03   -0.17764E-03  6952   0.154E-01    0.671E-02
DAV:  26    -0.103436654236E+04   -0.15246E-03   -0.13733E-03  6304   0.156E-01    0.640E-02
DAV:  27    -0.103436664336E+04   -0.10100E-03   -0.11066E-03  5672   0.124E-01    0.709E-02
DAV:  28    -0.103436678972E+04   -0.14636E-03   -0.92832E-04  5584   0.118E-01    0.556E-02
DAV:  29    -0.103436696053E+04   -0.17082E-03   -0.78792E-04  5656   0.111E-01    0.463E-02
DAV:  30    -0.103436710299E+04   -0.14246E-03   -0.70080E-04  5680   0.120E-01    0.492E-02
DAV:  31    -0.103436729520E+04   -0.19221E-03   -0.61114E-04  5752   0.116E-01    0.325E-02
DAV:  32    -0.103436741015E+04   -0.11496E-03   -0.53699E-04  5800   0.111E-01    0.371E-02
DAV:  33    -0.103436749287E+04   -0.82719E-04   -0.42747E-04  5680   0.112E-01    0.299E-02
DAV:  34    -0.103436754558E+04   -0.52709E-04   -0.35356E-04  5616   0.102E-01
   1 F= -.10343675E+04 E0= -.10343618E+04  d E =-.115412E-01  mag=     3.2184

  FREE ENERGIE OF THE ION-ELECTRON SYSTEM (eV)
  ---------------------------------------------------
  free  energy   TOTEN  =     -1034.36754558 eV

  energy  without entropy=    -1034.35600443  energy(sigma->0) =    -1034.36177500

 dipolmoment           0.000000      0.000000     -0.061209 electrons x Angstroem

 POSITION                                       TOTAL-FORCE (eV/Angst)
 -----------------------------------------------------------------------------------
      6.25787      7.47161     18.59054        -0.011486      0.086005      0.055954
      6.87779      8.52839     17.46862        -0.004812      0.060005     -0.107185
      5.61960      8.80437      8.10896        -0.190217     -0.073122      0.261454
      5.25920      3.08308      8.10896         0.193108     -0.075261      0.254640
      4.01044      6.54242      8.97375         0.008002      0.318332      0.164641
      6.86836      0.82113      8.97375        -0.012525      0.305186      0.169679
      3.39652     10.30042      8.95308         0.154906     -0.239889      0.275138
      0.22976      4.57913      8.95308        -0.152739     -0.235249      0.272817
      2.26800      8.13248     10.15622         0.305886     -0.044344      0.182680
      1.35827      2.41119     10.15622        -0.290004     -0.060390      0.143074
      3.85022      1.33726     10.06994        -0.015325     -0.033719      0.017007
      7.02858      7.05855     10.06994         0.016821     -0.020589      0.008940
      3.57122      4.06850     10.16772        -0.063456     -0.003941     -0.161667
      0.05505      9.78979     10.16772         0.060104     -0.003053     -0.154778
      4.77577      8.81940     10.95043        -0.074255      0.024051     -0.183151
      6.10303      3.09811     10.95043         0.062359      0.022518     -0.203743
      3.54932      6.18072     11.80588         0.308097     -0.022129      0.231617
      0.07695      0.45942     11.80588        -0.303382     -0.045941      0.235072
      2.82532     10.53597     12.08751        -0.213065      0.286717      0.446108
      0.80095      4.81468     12.08751         0.186136      0.309386      0.538808
      1.19042      7.66573     12.79586         0.403652     -0.099083     -1.096432
      2.43585      1.94444     12.79586        -0.381842     -0.151305     -1.033293
      5.94690      6.39785     12.82029         0.532484      0.062025     -0.065876
      4.93190      0.67656     12.82029        -0.477750      0.057279     -0.051163
      4.42722      4.03366     13.59331         0.365716      0.194957     -0.423601
      6.45159      9.75495     13.59331        -0.345331      0.209655     -0.313142
      7.16017      2.19141     13.84966        -0.269340      0.401238     -1.259082
      3.71863      7.91270     13.84966         0.283009      0.489237     -1.308154
      2.43972      5.62990     14.72785        -1.056655     -0.097408     -2.208735
      1.19047     11.33309     14.71482         0.835973     -0.025391     -2.001045
      3.71848     10.30732     14.90194        -0.340040      0.258404     -0.047720
      7.16033      4.58603     14.90194         0.268145      0.433261      0.403094
      3.48638      1.60490     15.16402        -0.023179      0.074284      0.148172
      0.13988      7.32619     15.16402         0.246457      0.123739     -0.315740
      4.95041      6.21363     15.54881         0.210693      0.042557      0.196121
      5.92840      0.49234     15.54881        -0.249603     -0.040234      0.581848
      3.88244      4.01200     16.64699        -0.026119      0.196250     -0.221663
      6.99636      9.73329     16.64699        -0.064066     -0.249491      0.516890
      3.27149      7.82885     16.76589        -0.197817     -0.072557     -0.175764
      0.35478      2.10756     16.76589         0.023743     -0.466084     -0.133803
      1.55092      5.24777     17.14025        -0.306367      0.187988      0.023470
      2.07534     10.96906     17.14025        -0.145049      0.233722      0.207653
      6.61280      7.51162     17.69770        -0.266272      0.538271      0.607961
      6.65848      8.41497     11.92749         0.383470      0.313931      0.107361
      4.22032      2.69368     11.92749        -0.361797      0.354835      0.120865
      0.59406      2.68112     11.95169         0.613192     -0.846501      1.980891
      3.03221      8.40241     11.95169        -0.626173     -0.895430      2.009968
      7.03344      5.88057     16.55359         0.486602     -0.459472     -0.210759
      3.84536      0.15928     16.55359        -0.289787     -0.147800     -0.069948
      0.31296      0.17176     16.67948         0.412106      0.773529     -0.174168
      3.31331      5.89305     16.67948         0.101167      0.011817     -0.261124
      0.23203      8.45003      8.73521        -0.259396      0.020860      0.268772
      3.39423      2.72874      8.73521         0.249508      0.027441      0.264590
      6.88088      2.75329      9.14201        -0.167662     -0.029379      0.200876
      3.99792      8.47458      9.14201         0.171445     -0.039005      0.186681
      0.53191      6.02507     13.66810         0.845882      0.192210      0.364824
      3.09139      0.30253     13.66313        -0.640566     -0.076704      0.531114
      6.73516      0.26200     13.69945         0.304566     -0.576043      0.099571
      4.14523      5.98509     13.70180        -0.340718     -0.718082      0.325000
      1.73483      0.00170     10.30023        -0.099468      0.096205     -0.083189
      1.89144      5.72299     10.30023         0.102572      0.082643     -0.057011
      5.41538     11.19359     10.47287         0.024450      0.034295      0.100887
      5.46343      5.47230     10.47287        -0.028049      0.016594      0.124762
      1.76209      9.05121     15.73071         0.769437     -0.181121     -0.276612
      1.86418      3.32992     15.73071         0.136740      0.012784      0.101301
      5.37520      8.69235     15.39399        -0.676441     -0.718460     -0.243148
      5.50360      2.97106     15.39399        -0.095675     -0.105032      0.111393
 -----------------------------------------------------------------------------------
    total drift:                                0.001411     -0.004739     -0.091106
```

For H₂O alone:

```
  FREE ENERGIE OF THE ION-ELECTRON SYSTEM (eV)
  ---------------------------------------------------
  free  energy   TOTEN  =       -15.06444121 eV

  energy  without entropy=      -15.06444121  energy(sigma->0) =      -15.06444121
```

So E = −1034.3618 − (−1017.9585) − (−15.0644) = −1.339 eV, against PET-MAD's −2.019. The largest force on the molecule's atoms is 0.85 eV/Å.

## Result

| Molecule | PET-MAD (eV) | DFT at that geometry, where checked (eV) | Closest contacts (Å) |
| --- | --- | --- | --- |
| H₂O, split | −2.44 |  | H–O 0.98, O–Mn 1.85 |
| NH₃ | −2.40 |  | H–O 1.84, N–Mn 2.04 |
| CO | −2.30 |  | C–Mn 1.74, O–Mn 2.07 |
| CO₂ | −2.12 | −0.59 | C–O 1.39, O–Mn 1.96 |
| H₂O | −2.02 | −1.34 | H–O 1.46, O–Mn 2.04 |

DFT differs from PET-MAD by +1.54 and +0.68 eV. The largest in size, 1.54 eV, is taken as PET-MAD's error bar for the molecules that were checked.

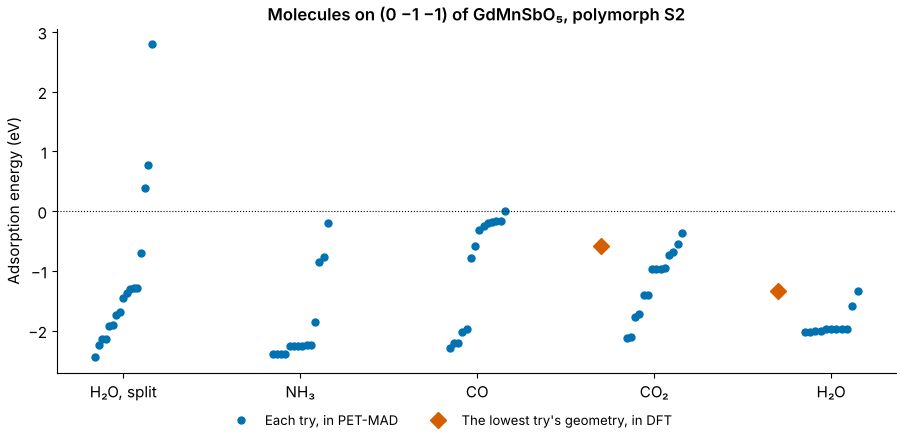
The adsorption energy at the end of each try that counts. Below zero the molecule is bound.

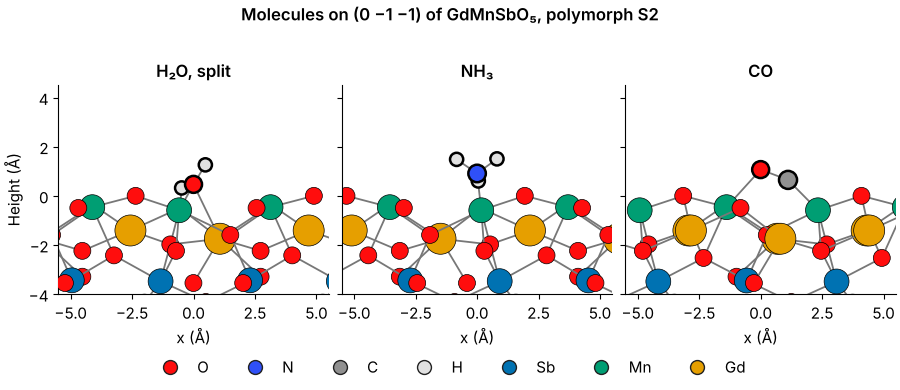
The geometries of the most strongly bound molecules in PET-MAD, seen along y, with a slice of the slab 7.2 Å deep. The molecule's atoms have heavy outlines and are drawn in front, and heights are from the face's outermost atom, which can lie outside the slice.

## Limits

These are static energies at 0 K for one molecule in each cell, with no zero-point energy or entropy. No barrier to splitting was calculated, and a search from random starts can miss the lowest site. Molecules with a spin, such as O₂, were left out, as PET-MAD has none.
